# Growing a film: the amorphous limit and substrates: Np4P3Cl7, polymorph S3

The nominal charges in Np4P3Cl7 are Np +4, P -3 and Cl -1.

Five copies of S1, of 112 atoms each, were melted in the learned potential at 2500 K, which is superheated and no melting point, and held there for 4 ps. Each liquid was relaxed as it stood, and also cooled from 1875 to 500 K at 85.9 K/ps and then relaxed.

To melt it, the crystal was expanded and heated in steps. The slowest element's mean square displacement in each step, as the median of the five, and then in each held liquid over its second half:
```
1200 K  0.56 Å²
1600 K  1.20 Å²
2000 K  2.65 Å²
2500 K  4.00 Å²
in the liquids: 4.7 8.6 7.6 5.2 8.5 Å²
```

Energies in meV/atom at 0 K. Strongest Bragg peak (S1 has 0.79; above 0.5 not counted as a glass). Share of the nominal anions bonded to another one.
```
melt  quench   E - E(S1)  V/V(S1)  Bragg peak  paired anions
   1  at once     +105.1     1.09        0.17           0.25
   2  at once     +150.8     1.15        0.15           0.26
   3  at once     +128.8     1.13        0.19           0.29
   4  at once     +132.5     1.18        0.15           0.26
   5  at once     +118.9     1.16        0.16           0.26
   1  cooled       +89.8     1.24        0.17           0.25
   2  cooled       +89.8     1.29        0.16           0.28
   3  cooled      +110.5     1.25        0.16           0.24
   4  cooled       +78.6     1.18        0.15           0.25
   5  cooled       +96.4     1.24        0.13           0.26
at once: 5 glasses, lowest +105.1, mean +127.2, standard deviation 16.9
cooled: 5 glasses, lowest +78.6, mean +93.0, standard deviation 11.7
```

The samples are small and were cooled in picoseconds, so a real amorphous film would lie lower, and the limit is an upper bound. The standard deviation is between melts, and leaves out the error of the potential. Only lattices were compared, with nothing calculated of the interface or of reactions at it. Matches in large cells often arise by chance.

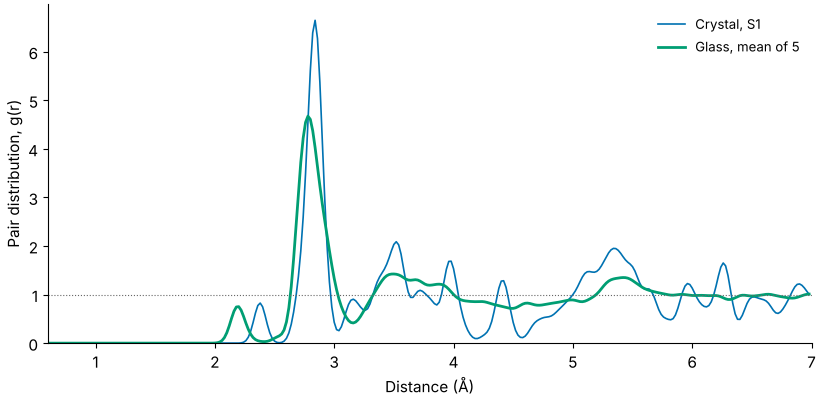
The pair distribution of all atoms in S1 and in the cooled glasses, broadened by 0.05 Å.

Each close polymorph's matches follow. Planes are indexed in the conventional cell on the first line, and a positive strain stretches the film.

```
S3: Pc, a b c 11.088 4.000 17.764, angles 90.0 117.8 90.0, from DFT
substrate  face        film plane  cells, film:substrate  area (Å²)  film's strains (%)
KTaO3      (1 1 0)     (0 0 1)                       1:2       44.8  +1.58 -0.45
GaAs       (1 1 0)     (0 0 1)                       1:2       45.1  +1.90 -0.12
Ge         (1 1 0)     (0 0 1)                       1:2       45.2  +1.99 -0.04
SrTiO3     (1 1 0)     (0 0 1)                       1:2       43.0  -0.59 -2.57
LiF        (0 0 1)     (1 0 -1)                      1:8       63.3  -0.38 -0.57
NaCl       (0 0 1)     (1 0 -1)                      1:4       61.6  -1.68 -1.86
substrates that match: 8 of 29, the first 6 shown
```

```
S5: P1, a b c 4.004 11.054 15.965, angles 79.7 89.5 89.8, from DFT
substrate  face        film plane  cells, film:substrate  area (Å²)  film's strains (%)
KTaO3      (1 1 0)     (0 0 1)                       1:2       44.8  +1.90 -0.58
GaAs       (1 1 0)     (0 0 1)                       1:2       45.1  +2.23 -0.25
Ge         (1 1 0)     (0 0 1)                       1:2       45.2  +2.32 -0.17
SrTiO3     (1 1 0)     (0 0 1)                       1:2       43.0  -0.27 -2.69
LiF        (0 0 1)     (0 1 0)                       1:8       63.3  -0.06 -0.97
NaCl       (0 0 1)     (0 1 0)                       1:4       61.6  -1.36 -2.26
substrates that match: 7 of 29, the first 6 shown
```

```
S6: P1, a b c 3.974 11.157 18.629, angles 96.4 92.1 90.0, from DFT
substrate  face        film plane  cells, film:substrate  area (Å²)  film's strains (%)
KTaO3      (1 1 0)     (0 0 1)                       1:2       44.8  +0.94 +0.19
GaAs       (1 1 0)     (0 0 1)                       1:2       45.1  +1.27 +0.51
Ge         (1 1 0)     (0 0 1)                       1:2       45.2  +1.35 +0.59
SrTiO3     (1 1 0)     (0 0 1)                       1:2       43.0  -1.21 -1.95
CdTe       (1 1 0)     (0 0 1)                       2:3       90.3  +1.27 +0.51
NaCl       (0 0 1)     (0 1 -2)                      1:7      107.9  +0.95 -1.99
substrates that match: 8 of 29, the first 6 shown
```

```
S9: P1, a b c 3.973 11.182 20.038, angles 86.2 89.9 89.7, from DFT
substrate  face        film plane  cells, film:substrate  area (Å²)  film's strains (%)
KTaO3      (1 1 0)     (0 0 1)                       1:2       44.8  +0.85 +0.08
GaAs       (1 1 0)     (0 0 1)                       1:2       45.1  +1.18 +0.41
Ge         (1 1 0)     (0 0 1)                       1:2       45.2  +1.26 +0.49
SrTiO3     (1 1 0)     (0 0 1)                       1:2       43.0  -1.30 -2.05
LiF        (0 0 1)     (0 1 0)                      1:10       79.1  +0.11 -0.77
NaCl       (0 0 1)     (0 1 0)                       1:5       77.0  -1.20 -2.06
substrates that match: 8 of 29, the first 6 shown
```

```
S7: P1, a b c 3.998 10.715 26.388, angles 92.4 94.2 90.6, from DFT
substrate  face        film plane  cells, film:substrate  area (Å²)  film's strains (%)
SrTiO3     (1 1 0)     (0 0 1)                       1:2       43.0  +2.92 -2.58
LiF        (0 0 1)     (0 1 0)                      1:13      102.8  -0.52 -1.78
substrates that match: 2 of 29
```

```
S20: P1, a b c 3.993 12.107 25.267, angles 81.5 89.8 90.0, from DFT
substrate  face        film plane  cells, film:substrate  area (Å²)  film's strains (%)
Ge         (0 0 1)     (0 0 1)                       1:3       48.0  +0.14 -0.93
GaAs       (0 0 1)     (0 0 1)                       1:3       47.9  +0.06 -1.01
KTaO3      (0 0 1)     (0 0 1)                       1:3       47.6  -0.27 -1.33
LiF        (0 0 1)     (0 0 1)                       1:6       47.5  -0.39 -1.45
NaCl       (0 0 1)     (0 0 1)                       1:3       46.2  -1.69 -2.74
MgAl2O4    (0 0 1)     (0 0 1)                       2:3       97.5  +0.99 -0.09
substrates that match: 6 of 29
```

```
S21: P1, a b c 3.998 10.436 26.186, angles 88.2 85.7 79.4, from DFT
substrate  face        film plane  cells, film:substrate  area (Å²)  film's strains (%)
GaAs       (1 1 1)     (0 0 1)                       1:3       41.5  +1.29 -0.22
Ge         (1 1 1)     (0 0 1)                       1:3       41.5  +1.38 -0.14
LiF        (0 0 1)     (0 1 0)                      1:13      102.8  -0.53 -1.00
NaCl       (0 0 1)     (0 1 1)                       1:7      107.9  -1.40 -1.87
SrTiO3     (1 1 0)     (0 1 1)                       1:5      107.4  -1.14 -2.55
KTaO3      (0 0 1)     (0 1 1)                       1:7      111.0  +0.02 -0.45
substrates that match: 6 of 29
```

```
S8: P1, a b c 4.007 10.739 26.754, angles 84.3 89.7 89.4, from DFT
substrate  face        film plane  cells, film:substrate  area (Å²)  film's strains (%)
SrTiO3     (1 1 0)     (0 0 1)                       1:2       43.0  +2.70 -2.78
NaCl       (0 0 1)     (0 1 1)                       1:7      107.9  -1.21 -2.04
Ge         (1 1 1)     (0 1 1)                       1:8      110.7  -0.19 -0.44
GaAs       (1 1 1)     (0 1 1)                       1:8      110.6  -0.27 -0.52
KTaO3      (0 0 1)     (0 1 1)                       1:7      111.0  +0.22 -0.62
LiF        (0 0 1)     (0 1 1)                      1:14      110.7  +0.09 -0.74
substrates that match: 6 of 29
```

```
S1: C2/m, a b c 13.814 7.941 14.070, angles 90.0 110.4 90.0, from DFT
substrate  face        film plane  cells, film:substrate  area (Å²)  film's strains (%)
GaAs       (1 1 1)     (0 0 1)                       1:4       55.3  +0.61 +0.18
CdTe       (1 1 1)     (0 0 1)                       1:3       55.3  +0.61 +0.17
Ge         (1 1 1)     (0 0 1)                       1:4       55.4  +0.70 +0.26
MgO        (1 1 1)     (0 0 1)                       1:7       53.1  -1.36 -1.79
SiC        (0 0 0 1)   (0 0 1)                       1:7       57.3  +2.42 +1.97
NdGaO3     (1 0 1)     (1 0 -1)                      1:2      119.2  -2.87 -2.89
substrates that match: 6 of 29
```

Those substrates' conventional cells, in Å, as relaxed in r²SCAN+rVV10:
```
KTaO3    Pm-3m     3.982 3.982 3.982
GaAs     F-43m     5.649 5.649 5.649
Ge       Fd-3m     5.654 5.654 5.654
SrTiO3   Pm-3m     3.897 3.897 3.897
LiF      Fm-3m     3.977 3.977 3.977
NaCl     Fm-3m     5.551 5.551 5.551
CdTe     F-43m     6.523 6.523 6.523
MgAl2O4  Fd-3m     8.064 8.064 8.064
GaP      F-43m     5.439 5.439 5.439
Si       Fd-3m     5.434 5.434 5.434
CaF2     Fm-3m     5.413 5.413 5.413
Au       Fm-3m     4.103 4.103 4.103
MgO      Fm-3m     4.187 4.187 4.187
SiC      P6_3mc    3.074 3.074 10.063
NdGaO3   Pnma      5.504 7.711 5.429
```
